# Inelastic neutron scattering: BaZn3Au5, polymorph S248

BaZn3Au5 is treated as an alloy, with no charges.

The phonons here are calculated in the learned interatomic potential that was used for the structure search.

A neutron that creates a phonon loses that phonon's energy, so the scattering at each momentum transfer Q maps the spectrum. For one mode of angular frequency ω and eigenvector e, the strength is |Σ b·exp(−Q·U·Q/2)·(Q·e)/√m|²·(n + 1)·ħ/(2ω). Σ runs over the primitive cell's N atoms, b is the natural element's coherent scattering length in pymatgen's table, U the atom's mean square displacement, m its mass and n the mode's occupation. The dynamical matrix is taken at Q with the atoms' positions in its phases, so e already holds the phase factor through which the atoms interfere. S(Q, E) is the sum of the strengths in an energy bin, averaged over the directions of Q, and divided by N and by the bin's width. Modes under 0.1 THz are left out.

## Polymorph S248

The phonons are the learned potential's, from a supercell of 2232 atoms. In each of 40 shells of Q, 0.25 1/Å thick, 100 vectors were drawn at random. The table gives S(Q, E) in thousandths of fm² per meV and atom, averaged over ranges of Q in 1/Å. Empty rows are skipped. Below the optical modes the scattering comes from few of the vectors, and is the least sure. Warming fills the low modes, but its thermal factor also weakens every one-phonon line, so the warm spectrum can lie under the cold one at high energies.

| Energy (meV) | 20 K, Q 0 to 2 | 20 K, Q 2 to 4 | 20 K, Q 4 to 6 | 20 K, Q 6 to 8 | 20 K, Q 8 to 10 | 300 K, Q 2 to 10 |
| --- | --- | --- | --- | --- | --- | --- |
| 0.0 to 0.8 | 0.2 | 27.0 | 15.3 | 8.9 | 6.4 | 139.6 |
| 0.8 to 1.5 | 0.4 | 14.8 | 37.8 | 61.2 | 46.6 | 254.9 |
| 1.5 to 2.3 | 0.8 | 23.1 | 80.5 | 125.6 | 215.0 | 529.7 |
| 2.3 to 3.1 | 2.3 | 62.4 | 165.5 | 318.2 | 443.6 | 987.4 |
| 3.1 to 3.9 | 2.9 | 65.5 | 177.6 | 337.4 | 440.5 | 885.3 |
| 3.9 to 4.6 | 3.2 | 60.4 | 167.0 | 302.2 | 454.0 | 735.0 |
| 4.6 to 5.4 | 3.8 | 69.0 | 176.2 | 340.3 | 488.2 | 720.6 |
| 5.4 to 6.2 | 4.6 | 74.9 | 191.0 | 345.6 | 557.1 | 711.0 |
| 6.2 to 7.0 | 4.5 | 68.1 | 191.1 | 320.7 | 461.3 | 593.4 |
| 7.0 to 7.7 | 3.8 | 56.1 | 139.6 | 260.2 | 398.1 | 446.2 |
| 7.7 to 8.5 | 3.4 | 46.8 | 118.0 | 213.5 | 323.1 | 341.1 |
| 8.5 to 9.3 | 3.8 | 42.6 | 112.6 | 199.0 | 329.2 | 310.0 |
| 9.3 to 10.0 | 3.7 | 39.5 | 99.5 | 185.6 | 281.8 | 261.1 |
| 10.0 to 10.8 | 2.8 | 28.0 | 70.1 | 137.9 | 201.7 | 177.0 |
| 10.8 to 11.6 | 2.8 | 25.2 | 67.1 | 120.1 | 181.8 | 150.9 |
| 11.6 to 12.4 | 3.4 | 26.7 | 70.3 | 118.7 | 188.9 | 147.1 |
| 12.4 to 13.1 | 2.4 | 17.9 | 49.5 | 86.6 | 133.7 | 99.2 |
| 13.1 to 13.9 | 3.1 | 22.7 | 58.9 | 104.3 | 166.0 | 115.4 |
| 13.9 to 14.7 | 2.9 | 21.8 | 59.9 | 108.0 | 171.2 | 114.0 |
| 14.7 to 15.5 | 2.0 | 15.4 | 43.0 | 74.4 | 126.2 | 81.5 |
| 15.5 to 16.2 | 2.8 | 17.2 | 41.6 | 77.9 | 119.2 | 75.9 |
| 16.2 to 17.0 | 3.1 | 17.0 | 43.4 | 82.8 | 130.2 | 76.4 |
| 17.0 to 17.8 | 3.6 | 17.6 | 47.8 | 92.5 | 138.1 | 81.7 |
| 17.8 to 18.5 | 2.8 | 14.3 | 37.7 | 72.3 | 109.1 | 65.1 |
| 18.5 to 19.3 | 3.7 | 15.4 | 41.9 | 81.7 | 129.3 | 71.9 |
| 19.3 to 20.1 | 2.0 | 9.3 | 22.9 | 49.1 | 73.1 | 40.4 |
| 20.1 to 20.9 | 0.8 | 4.3 | 10.0 | 16.6 | 26.3 | 15.6 |
| 20.9 to 21.6 | 3.8 | 14.3 | 36.5 | 72.1 | 123.2 | 63.6 |
| 21.6 to 22.4 | 2.3 | 8.6 | 22.2 | 41.5 | 70.7 | 36.7 |
| 22.4 to 23.2 | 1.6 | 9.3 | 23.5 | 46.0 | 67.8 | 36.7 |
| 23.2 to 24.0 | 1.8 | 8.4 | 23.7 | 43.8 | 66.9 | 35.4 |
| 24.0 to 24.7 | 1.4 | 5.6 | 15.2 | 27.2 | 50.9 | 23.2 |
| 24.7 to 25.5 | 1.7 | 5.3 | 13.8 | 27.4 | 42.4 | 21.3 |
| 25.5 to 26.3 | 1.4 | 4.0 | 11.7 | 19.1 | 37.2 | 17.3 |
| 28.6 to 29.4 | 2.2 | 6.6 | 17.9 | 39.6 | 57.2 | 25.5 |
| 29.4 to 30.1 | 2.2 | 6.4 | 17.4 | 36.0 | 52.6 | 23.7 |

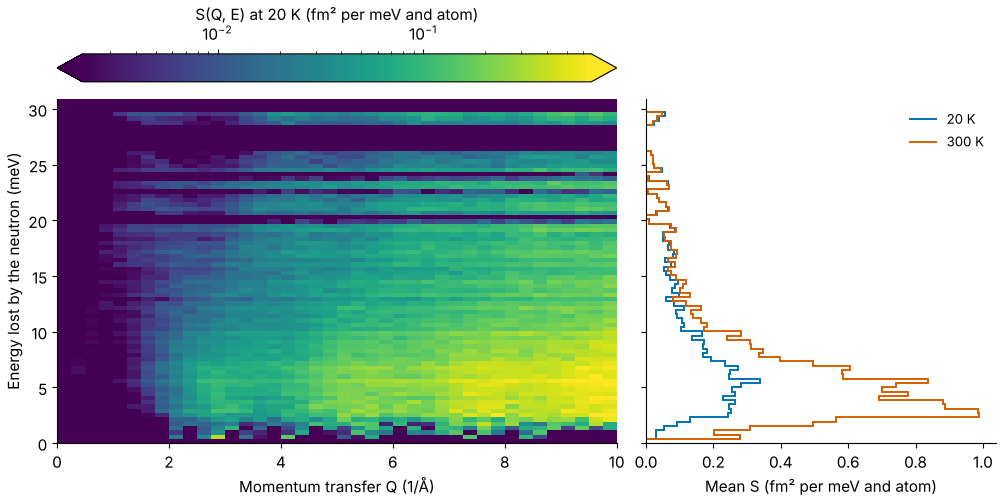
The coherent one-phonon scattering by a powder of S248 at 20 K (left, on a logarithmic scale), and its mean over Q from 2 to 10 1/Å at two temperatures (right). The speckle comes from sampling 100 vectors in each shell of Q.

These are the peaks of the mean spectrum at 20 K. A peak is a bin, 0.39 meV wide, that stands over three combined standard errors above the dip between it and any higher one. The search starts after the first bin that lies wholly above 0.1 THz, and at most the ten highest are listed.

| Energy (meV) | THz | S (fm² per meV and atom) | Standard error of S over ten batches of directions |
| --- | --- | --- | --- |
| 3.7 | 0.89 | 0.2650 | ±0.0068 |
| 5.6 | 1.35 | 0.3376 | ±0.0033 |
| 6.8 | 1.63 | 0.2716 | ±0.0055 |
| 9.9 | 2.38 | 0.1666 | ±0.0034 |
| 12.2 | 2.94 | 0.1125 | ±0.0040 |
| 13.3 | 3.22 | 0.0991 | ±0.0022 |
| 14.5 | 3.50 | 0.0947 | ±0.0024 |
| 16.0 | 3.88 | 0.0750 | ±0.0024 |
| 17.2 | 4.16 | 0.0834 | ±0.0021 |
| 19.1 | 4.62 | 0.0851 | ±0.0009 |

## Limits

As a test, six supercells were drawn from the harmonic phonons' own distribution of displacements, with zero-point motion. This is the rms force that the harmonic constants miss in them, as a share of the whole, at the first of 100, 300 and 600 K where it passes 40%. The test's supercell is smaller than the phonons', and has harmonic constants of its own. A large share need not shift an element's mean frequency much.

| T (K) | All atoms of S248 | Zn | Ba | Au |
| --- | --- | --- | --- | --- |
| 600 | 46% | 44% | 33% | 48% |

The bars cover the sampling alone. Incoherent scattering, absorption, scattering by several phonons and the modes' widths are left out, as is which Q and E an instrument can reach. In S248 46% of the rms force at 600 K isn't harmonic, so its values at that temperature and above are rough.
